# Absorption with the atoms in motion: Si4SnPbO12, polymorph F1

The nominal charges in Si4SnPbO12 are Si +4, Sn +4, Pb +4 and O -2.

## Absorption with the atoms in motion, of Si4SnPbO12 in polymorph F1

Structure: F1-1 (P-31m), 18 atoms; these results are for that ordering alone

Displacing a supercell's atoms lets light drive transitions that the static crystal forbids, by momentum or by symmetry, and it shifts and smears the allowed ones. So the independent-particle spectrum of the main supercell of 144 atoms, from the calculation of the gap against temperature, is compared at rest and as displaced for 300 K. Each is VASP's, in r²SCAN+rVV10 at the held density, on a 3×3×3 mesh of 14 distinct wave vectors, with Gaussians of 0.1 eV. It is used up to 6.28 eV, within which the empty bands cover every transition. The density comes from one wave vector and the mesh need not have the crystal's symmetry, so directions that should be alike can differ a little.

### At rest

The least gap on the mesh is 2.2752 eV. VASP printed these diagonal components:

```
  frequency dependent IMAGINARY DIELECTRIC FUNCTION (independent particle, no local field effects) density-density
     E(ev)      X         Y         Z
    1.500000    0.000000    0.000000    0.000000
    1.600000    0.000000    0.000000    0.000000
    1.700000    0.000000    0.000000    0.000000
    1.800000    0.000000    0.000000    0.000000
    1.900000    0.000000    0.000000    0.000000
    2.000000    0.000000    0.000000    0.000000
    2.100000    0.000000    0.000000    0.000013
    2.200000    0.000001    0.000001    0.003040
    2.300000    0.000135    0.000136    0.095234
    2.400000    0.003819    0.003822    0.406187
    2.500000    0.014736    0.014705    0.293606
    2.600000    0.014712    0.013715    0.558215
    2.700000    0.072362    0.065643    1.402771
    2.800000    0.175685    0.169082    1.441291
    2.900000    0.327944    0.329752    0.903396
    3.000000    0.416753    0.425661    1.157042
    3.100000    0.732875    0.711909    0.962080
    3.200000    0.911391    0.966031    0.591070
    3.300000    0.743648    0.759873    0.416168
    3.400000    0.713033    0.628933    0.305107
    3.500000    0.703812    0.710986    0.192967
    3.600000    0.595997    0.685763    0.175373
    3.700000    0.692951    0.618986    0.306520
    3.800000    0.783648    0.725253    0.397453
    3.900000    0.647676    0.677906    0.332254
    4.000000    0.835580    0.922652    0.541649
    4.100000    1.242910    1.222667    0.767784
    4.200000    1.291445    1.248422    0.791674
    4.300000    1.378801    1.495127    1.253054
    4.400000    1.515827    1.530511    1.480854
    4.500000    1.822366    1.713624    1.456483
    4.600000    2.444585    2.305460    3.470483
    4.700000    2.761968    2.744041    4.979169
    4.800000    2.894054    3.082071    4.940773
    4.900000    2.885796    2.806047    4.403439
    5.000000    2.528658    2.467673    4.590708
    5.100000    1.818855    1.962999    4.905664
    5.200000    1.862401    1.806091    3.593390
    5.300000    2.068654    2.184248    3.665114
    5.400000    2.273777    2.321495    4.102681
    5.500000    2.241672    2.083520    3.457668
    5.600000    2.154243    2.191425    3.246401
    5.700000    2.233648    2.272903    3.016928
    5.800000    2.310305    2.142972    2.485628
    5.900000    2.084652    2.027575    2.419692
    6.000000    1.511509    1.625803    2.133538
    6.100000    1.452425    1.570978    1.616230
    6.200000    1.316365    1.314449    1.385073
```

### At 300 K, pattern 1, forward

The least gap on the mesh is 1.9090 eV. VASP printed these diagonal components:

```
  frequency dependent IMAGINARY DIELECTRIC FUNCTION (independent particle, no local field effects) density-density
     E(ev)      X         Y         Z
    1.500000    0.000000    0.000000    0.000000
    1.600000    0.000000    0.000000    0.000000
    1.700000    0.000004    0.000032    0.000047
    1.800000    0.000107    0.000936    0.001930
    1.900000    0.000438    0.003817    0.022664
    2.000000    0.000564    0.003214    0.068857
    2.100000    0.003055    0.013304    0.066317
    2.200000    0.012527    0.037883    0.169259
    2.300000    0.038320    0.035494    0.279122
    2.400000    0.063547    0.055646    0.363010
    2.500000    0.084061    0.099148    0.525159
    2.600000    0.138145    0.119570    0.588800
    2.700000    0.227727    0.170828    0.772428
    2.800000    0.301900    0.267775    0.867260
    2.900000    0.402251    0.403035    0.784109
    3.000000    0.581243    0.494411    0.691459
    3.100000    0.638023    0.566624    0.702684
    3.200000    0.639228    0.631258    0.759487
    3.300000    0.684115    0.661956    0.744883
    3.400000    0.725719    0.666683    0.644936
    3.500000    0.764872    0.705338    0.615834
    3.600000    0.790602    0.765130    0.653069
    3.700000    0.812383    0.856133    0.691808
    3.800000    0.825287    0.949020    0.672723
    3.900000    0.885782    1.004382    0.708732
    4.000000    1.041936    1.132822    0.822639
    4.100000    1.154724    1.283911    0.939905
    4.200000    1.207858    1.403926    1.113147
    4.300000    1.261911    1.434468    1.291825
    4.400000    1.337153    1.561053    1.509201
    4.500000    1.525331    1.786215    1.900272
    4.600000    1.712301    1.992222    2.314381
    4.700000    1.879775    2.146150    2.762446
    4.800000    2.092818    2.264792    3.222497
    4.900000    2.128637    2.291073    3.526561
    5.000000    2.140554    2.320940    3.788354
    5.100000    2.152323    2.371228    3.973186
    5.200000    2.214092    2.303140    3.833060
    5.300000    2.223239    2.216804    3.700597
    5.400000    2.190196    2.097543    3.495579
    5.500000    2.122083    2.016314    3.233454
    5.600000    2.044113    1.929130    3.007974
    5.700000    2.058346    1.884872    2.840037
    5.800000    2.038730    1.899539    2.764405
    5.900000    1.970507    1.906680    2.709176
    6.000000    1.901624    1.857929    2.437870
    6.100000    1.758230    1.791910    2.379325
    6.200000    1.680817    1.833468    2.294677
```

### At 300 K, pattern 1, reversed

The least gap on the mesh is 1.7643 eV. VASP printed these diagonal components:

```
  frequency dependent IMAGINARY DIELECTRIC FUNCTION (independent particle, no local field effects) density-density
     E(ev)      X         Y         Z
    1.500000    0.000001    0.000000    0.000021
    1.600000    0.000082    0.000001    0.002295
    1.700000    0.001319    0.000023    0.034801
    1.800000    0.004166    0.000307    0.076065
    1.900000    0.007989    0.002970    0.062571
    2.000000    0.024132    0.012399    0.219969
    2.100000    0.044530    0.032620    0.409078
    2.200000    0.060335    0.064314    0.577594
    2.300000    0.093311    0.115226    0.732926
    2.400000    0.164451    0.199873    1.005457
    2.500000    0.269727    0.284700    1.056964
    2.600000    0.396503    0.418667    1.052305
    2.700000    0.548493    0.524758    0.986817
    2.800000    0.682174    0.609524    0.876384
    2.900000    0.799479    0.686287    0.801860
    3.000000    0.862409    0.773110    0.742589
    3.100000    0.849270    0.822543    0.736527
    3.200000    0.847053    0.833711    0.651892
    3.300000    0.904004    0.865977    0.608687
    3.400000    0.995658    0.950856    0.648490
    3.500000    1.051178    1.133184    0.788594
    3.600000    1.140957    1.221493    0.997723
    3.700000    1.339461    1.209149    1.188905
    3.800000    1.500211    1.311524    1.374334
    3.900000    1.510656    1.441297    1.530007
    4.000000    1.625323    1.568676    1.705320
    4.100000    1.843888    1.807467    2.076660
    4.200000    1.968978    2.056236    2.617667
    4.300000    2.057961    2.228192    3.102015
    4.400000    2.162497    2.267856    3.522783
    4.500000    2.206410    2.257769    3.668777
    4.600000    2.218699    2.161586    3.682119
    4.700000    2.222283    2.106161    3.749880
    4.800000    2.154810    2.074340    3.633379
    4.900000    2.047577    2.023939    3.553658
    5.000000    2.048278    1.975374    3.465046
    5.100000    1.952644    1.869795    3.272350
    5.200000    1.893331    1.822173    3.179633
    5.300000    1.939111    1.868229    3.065696
    5.400000    1.877833    1.884679    2.925023
    5.500000    1.820262    1.889664    2.787430
    5.600000    1.924308    1.896181    2.611000
    5.700000    1.834228    1.790592    2.437345
    5.800000    1.659391    1.643621    2.171805
    5.900000    1.475989    1.490030    1.811582
    6.000000    1.290804    1.364102    1.628234
    6.100000    1.164892    1.296726    1.487088
    6.200000    1.131738    1.201118    1.389648
```

### At 300 K, pattern 2, forward

The least gap on the mesh is 2.0015 eV. VASP printed these diagonal components:

```
  frequency dependent IMAGINARY DIELECTRIC FUNCTION (independent particle, no local field effects) density-density
     E(ev)      X         Y         Z
    1.500000    0.000000    0.000000    0.000000
    1.600000    0.000000    0.000000    0.000000
    1.700000    0.000000    0.000000    0.000001
    1.800000    0.000016    0.000001    0.000159
    1.900000    0.000626    0.000059    0.007319
    2.000000    0.004147    0.000794    0.058385
    2.100000    0.010196    0.002524    0.093628
    2.200000    0.028925    0.008077    0.106394
    2.300000    0.053709    0.027707    0.422540
    2.400000    0.095269    0.076145    0.657919
    2.500000    0.183755    0.156170    0.686210
    2.600000    0.306901    0.257000    1.030657
    2.700000    0.427598    0.435530    0.997142
    2.800000    0.520594    0.619190    0.783961
    2.900000    0.593031    0.739598    0.756353
    3.000000    0.617307    0.751682    0.689247
    3.100000    0.647471    0.755770    0.640803
    3.200000    0.697869    0.785542    0.604135
    3.300000    0.740826    0.751007    0.537521
    3.400000    0.768939    0.787250    0.506677
    3.500000    0.831939    0.842501    0.537953
    3.600000    0.940645    0.837397    0.577479
    3.700000    1.009993    0.917358    0.637694
    3.800000    1.016532    0.981099    0.692979
    3.900000    1.105829    1.041285    0.796033
    4.000000    1.244285    1.191246    0.951501
    4.100000    1.407551    1.374015    1.092170
    4.200000    1.575726    1.456120    1.294714
    4.300000    1.762492    1.545543    1.664471
    4.400000    1.999465    1.701725    2.236244
    4.500000    2.176144    1.897369    2.861773
    4.600000    2.347404    2.082429    3.277615
    4.700000    2.354944    2.211481    3.669567
    4.800000    2.292834    2.255357    3.867529
    4.900000    2.097402    2.120351    3.971221
    5.000000    2.076806    1.960311    3.957999
    5.100000    2.162590    1.999472    3.734998
    5.200000    2.130162    1.981987    3.674127
    5.300000    2.137932    1.843625    3.541149
    5.400000    2.149050    1.911892    3.304420
    5.500000    2.125215    2.018669    2.969763
    5.600000    2.056168    1.987280    2.708418
    5.700000    2.099506    1.925617    2.744178
    5.800000    1.894774    1.828122    2.667993
    5.900000    1.735831    1.661196    2.358162
    6.000000    1.706685    1.565289    2.071605
    6.100000    1.589144    1.442710    1.851565
    6.200000    1.470042    1.320738    1.672376
```

### At 300 K, pattern 2, reversed

The least gap on the mesh is 1.9543 eV. VASP printed these diagonal components:

```
  frequency dependent IMAGINARY DIELECTRIC FUNCTION (independent particle, no local field effects) density-density
     E(ev)      X         Y         Z
    1.500000    0.000000    0.000000    0.000000
    1.600000    0.000000    0.000000    0.000000
    1.700000    0.000000    0.000003    0.000010
    1.800000    0.000020    0.000179    0.000777
    1.900000    0.000491    0.001765    0.012845
    2.000000    0.004986    0.004007    0.084547
    2.100000    0.020719    0.012927    0.303887
    2.200000    0.047948    0.048180    0.596377
    2.300000    0.073875    0.095598    0.675020
    2.400000    0.104168    0.135735    0.657118
    2.500000    0.169690    0.162611    0.786887
    2.600000    0.266646    0.232659    0.858347
    2.700000    0.379333    0.367291    0.943514
    2.800000    0.459310    0.454268    0.964092
    2.900000    0.508863    0.507332    0.953639
    3.000000    0.611856    0.630251    1.057681
    3.100000    0.722634    0.805342    1.042149
    3.200000    0.766468    0.908499    0.881758
    3.300000    0.787306    0.913951    0.732756
    3.400000    0.778186    0.897536    0.639722
    3.500000    0.817823    0.860693    0.619711
    3.600000    0.922281    0.901634    0.708791
    3.700000    0.994540    1.042523    0.847587
    3.800000    1.054327    1.145829    1.028083
    3.900000    1.132359    1.215822    1.272288
    4.000000    1.242041    1.324611    1.505888
    4.100000    1.375867    1.426720    1.686786
    4.200000    1.517462    1.468793    1.942613
    4.300000    1.631482    1.579354    2.247840
    4.400000    1.845461    1.916607    2.564995
    4.500000    2.092187    2.174833    2.959459
    4.600000    2.198594    2.230789    3.293757
    4.700000    2.289740    2.349683    3.277051
    4.800000    2.316517    2.510696    3.471650
    4.900000    2.351677    2.381852    3.722767
    5.000000    2.283527    2.307483    3.918430
    5.100000    2.171984    2.237395    3.781163
    5.200000    2.079259    2.193168    3.603976
    5.300000    2.042846    2.238491    3.281783
    5.400000    2.059369    2.246304    3.046636
    5.500000    1.989022    2.154415    2.856258
    5.600000    1.920095    2.056052    2.645138
    5.700000    1.813055    1.931367    2.403535
    5.800000    1.658430    1.754052    2.210398
    5.900000    1.611765    1.679553    2.002096
    6.000000    1.611532    1.623197    1.828268
    6.100000    1.571087    1.547067    1.766609
    6.200000    1.536851    1.524831    1.809887
```

### The onset and the weight

VASP's data file has the same curves more finely. Averaged over the three directions, over steps of 0.02 eV, and over each pair of arrangements, they are:

```
E (eV), at rest, pattern 1, pattern 2
1.56 0.0000 0.0001 0.0000
1.58 0.0000 0.0002 0.0000
1.60 0.0000 0.0004 0.0000
1.62 0.0000 0.0008 0.0000
1.64 0.0000 0.0015 0.0000
1.66 0.0000 0.0026 0.0000
1.68 0.0000 0.0041 0.0000
1.70 0.0000 0.0060 0.0000
1.72 0.0000 0.0082 0.0000
1.74 0.0000 0.0104 0.0000
1.76 0.0000 0.0122 0.0000
1.78 0.0000 0.0134 0.0001
1.80 0.0000 0.0139 0.0002
1.82 0.0000 0.0138 0.0004
1.84 0.0000 0.0135 0.0008
1.86 0.0000 0.0135 0.0014
1.88 0.0000 0.0145 0.0023
1.90 0.0000 0.0169 0.0039
1.92 0.0000 0.0211 0.0062
1.94 0.0000 0.0275 0.0094
1.96 0.0000 0.0356 0.0138
1.98 0.0000 0.0450 0.0194
2.00 0.0000 0.0548 0.0262
2.02 0.0000 0.0643 0.0341
2.04 0.0000 0.0727 0.0430
2.06 0.0000 0.0802 0.0527
2.08 0.0000 0.0873 0.0630
2.10 0.0000 0.0949 0.0740
2.12 0.0000 0.1039 0.0857
2.14 0.0000 0.1147 0.0980
2.16 0.0001 0.1272 0.1110
2.18 0.0004 0.1404 0.1248
2.20 0.0010 0.1536 0.1394
2.22 0.0024 0.1662 0.1549
2.24 0.0052 0.1780 0.1714
2.26 0.0104 0.1897 0.1889
2.28 0.0190 0.2020 0.2069
2.30 0.0321 0.2158 0.2247
2.32 0.0502 0.2316 0.2414
2.34 0.0726 0.2493 0.2562
2.36 0.0970 0.2685 0.2687
2.38 0.1199 0.2886 0.2789
2.40 0.1374 0.3086 0.2877
2.42 0.1462 0.3278 0.2964
2.44 0.1450 0.3453 0.3065
2.46 0.1355 0.3609 0.3196
2.48 0.1214 0.3745 0.3366
2.50 0.1081 0.3866 0.3578
2.52 0.1010 0.3981 0.3825
2.54 0.1046 0.4099 0.4096
2.56 0.1215 0.4228 0.4377
2.58 0.1524 0.4370 0.4655
2.60 0.1962 0.4524 0.4919
2.62 0.2511 0.4689 0.5165
2.64 0.3140 0.4861 0.5389
2.66 0.3816 0.5037 0.5590
2.68 0.4497 0.5213 0.5766
2.70 0.5129 0.5384 0.5916
2.72 0.5653 0.5543 0.6038
2.74 0.6013 0.5685 0.6134
2.76 0.6175 0.5808 0.6211
2.78 0.6138 0.5914 0.6275
2.80 0.5949 0.6008 0.6336
2.82 0.5679 0.6096 0.6400
2.84 0.5414 0.6183 0.6474
2.86 0.5224 0.6273 0.6560
2.88 0.5152 0.6366 0.6659
2.90 0.5211 0.6462 0.6765
2.92 0.5386 0.6557 0.6874
2.94 0.5649 0.6650 0.6980
2.96 0.5968 0.6740 0.7080
2.98 0.6314 0.6827 0.7174
3.00 0.6664 0.6908 0.7263
3.02 0.7000 0.6984 0.7352
3.04 0.7310 0.7053 0.7442
3.06 0.7586 0.7112 0.7531
3.08 0.7823 0.7158 0.7616
3.10 0.8021 0.7192 0.7689
3.12 0.8179 0.7214 0.7744
3.14 0.8293 0.7228 0.7777
3.16 0.8352 0.7239 0.7786
3.18 0.8335 0.7253 0.7772
3.20 0.8221 0.7272 0.7739
3.22 0.7997 0.7298 0.7692
3.24 0.7668 0.7331 0.7634
3.26 0.7261 0.7368 0.7570
3.28 0.6822 0.7408 0.7503
3.30 0.6403 0.7449 0.7439
3.32 0.6050 0.7491 0.7383
3.34 0.5788 0.7534 0.7338
3.36 0.5620 0.7583 0.7308
3.38 0.5530 0.7644 0.7295
3.40 0.5492 0.7722 0.7298
3.42 0.5481 0.7823 0.7316
3.44 0.5476 0.7947 0.7348
3.46 0.5459 0.8094 0.7392
3.48 0.5422 0.8258 0.7448
3.50 0.5358 0.8432 0.7519
3.52 0.5266 0.8610 0.7606
3.54 0.5155 0.8785 0.7712
3.56 0.5038 0.8955 0.7838
3.58 0.4934 0.9120 0.7984
3.60 0.4860 0.9282 0.8148
3.62 0.4834 0.9444 0.8326
3.64 0.4871 0.9611 0.8514
3.66 0.4978 0.9786 0.8707
3.68 0.5158 0.9971 0.8898
3.70 0.5397 1.0163 0.9082
3.72 0.5673 1.0359 0.9257
3.74 0.5946 1.0552 0.9420
3.76 0.6174 1.0734 0.9572
3.78 0.6316 1.0902 0.9718
3.80 0.6347 1.1054 0.9866
3.82 0.6262 1.1195 1.0026
3.84 0.6084 1.1330 1.0208
3.86 0.5860 1.1471 1.0421
3.88 0.5654 1.1626 1.0666
3.90 0.5536 1.1803 1.0941
3.92 0.5571 1.2008 1.1235
3.94 0.5806 1.2244 1.1539
3.96 0.6255 1.2516 1.1842
3.98 0.6895 1.2822 1.2140
4.00 0.7670 1.3163 1.2432
4.02 0.8496 1.3533 1.2725
4.04 0.9284 1.3925 1.3022
4.06 0.9953 1.4333 1.3325
4.08 1.0453 1.4752 1.3632
4.10 1.0768 1.5178 1.3938
4.12 1.0919 1.5607 1.4239
4.14 1.0960 1.6038 1.4533
4.16 1.0960 1.6464 1.4823
4.18 1.0990 1.6880 1.5118
4.20 1.1114 1.7278 1.5427
4.22 1.1380 1.7655 1.5757
4.24 1.1807 1.8008 1.6113
4.26 1.2383 1.8339 1.6500
4.28 1.3058 1.8654 1.6923
4.30 1.3752 1.8961 1.7388
4.32 1.4371 1.9268 1.7903
4.34 1.4834 1.9583 1.8471
4.36 1.5095 1.9911 1.9091
4.38 1.5160 2.0251 1.9753
4.40 1.5088 2.0601 2.0441
4.42 1.4979 2.0954 2.1132
4.44 1.4960 2.1302 2.1806
4.46 1.5159 2.1636 2.2447
4.48 1.5699 2.1950 2.3046
4.50 1.6672 2.2240 2.3600
4.52 1.8127 2.2507 2.4112
4.54 2.0049 2.2756 2.4581
4.56 2.2349 2.2994 2.5007
4.58 2.4865 2.3229 2.5385
4.60 2.7388 2.3470 2.5715
4.62 2.9702 2.3719 2.5999
4.64 3.1641 2.3979 2.6248
4.66 3.3129 2.4247 2.6476
4.68 3.4193 2.4516 2.6697
4.70 3.4939 2.4777 2.6921
4.72 3.5489 2.5023 2.7148
4.74 3.5928 2.5247 2.7371
4.76 3.6264 2.5443 2.7574
4.78 3.6437 2.5607 2.7739
4.80 3.6372 2.5735 2.7854
4.82 3.6036 2.5827 2.7911
4.84 3.5477 2.5885 2.7912
4.86 3.4812 2.5917 2.7872
4.88 3.4175 2.5935 2.7809
4.90 3.3660 2.5953 2.7743
4.92 3.3281 2.5985 2.7688
4.94 3.2986 2.6036 2.7647
4.96 3.2698 2.6102 2.7613
4.98 3.2359 2.6172 2.7571
5.00 3.1953 2.6229 2.7506
5.02 3.1493 2.6257 2.7407
5.04 3.0988 2.6244 2.7276
5.06 3.0423 2.6191 2.7124
5.08 2.9757 2.6101 2.6966
5.10 2.8949 2.5985 2.6814
5.12 2.7987 2.5857 2.6674
5.14 2.6917 2.5727 2.6542
5.16 2.5844 2.5606 2.6410
5.18 2.4903 2.5500 2.6267
5.20 2.4230 2.5410 2.6103
5.22 2.3925 2.5336 2.5919
5.24 2.4035 2.5271 2.5721
5.26 2.4542 2.5205 2.5517
5.28 2.5372 2.5125 2.5322
5.30 2.6395 2.5021 2.5144
5.32 2.7444 2.4888 2.4991
5.34 2.8341 2.4726 2.4861
5.36 2.8937 2.4540 2.4749
5.38 2.9146 2.4335 2.4643
5.40 2.8974 2.4118 2.4528
5.42 2.8501 2.3897 2.4392
5.44 2.7852 2.3681 2.4225
5.46 2.7154 2.3475 2.4022
5.48 2.6501 2.3286 2.3785
5.50 2.5952 2.3116 2.3521
5.52 2.5538 2.2962 2.3244
5.54 2.5277 2.2817 2.2968
5.56 2.5170 2.2672 2.2709
5.58 2.5196 2.2519 2.2482
5.60 2.5308 2.2354 2.2291
5.62 2.5438 2.2177 2.2132
5.64 2.5516 2.1992 2.1994
5.66 2.5489 2.1801 2.1859
5.68 2.5338 2.1607 2.1708
5.70 2.5073 2.1409 2.1526
5.72 2.4724 2.1205 2.1302
5.74 2.4325 2.0993 2.1032
5.76 2.3907 2.0771 2.0722
5.78 2.3501 2.0538 2.0381
5.80 2.3133 2.0295 2.0023
5.82 2.2825 2.0042 1.9664
5.84 2.2576 1.9780 1.9317
5.86 2.2361 1.9509 1.8990
5.88 2.2117 1.9229 1.8689
5.90 2.1761 1.8939 1.8416
5.92 2.1223 1.8642 1.8170
5.94 2.0474 1.8340 1.7947
5.96 1.9549 1.8039 1.7741
5.98 1.8543 1.7745 1.7543
6.00 1.7579 1.7469 1.7344
6.02 1.6770 1.7217 1.7137
6.04 1.6177 1.6992 1.6920
6.06 1.5802 1.6794 1.6699
6.08 1.5594 1.6620 1.6483
6.10 1.5464 1.6464 1.6282
6.12 1.5316 1.6322 1.6101
6.14 1.5067 1.6192 1.5944
6.16 1.4662 1.6075 1.5804
6.18 1.4090 1.5972 1.5677
6.20 1.3382 1.5887 1.5558
6.22 1.2605 1.5819 1.5446
6.24 1.1841 1.5766 1.5344
```

Each is summed from zero, a row standing for 0.01 eV on either side, and the table gives the photon energy by which the area reaches each value. Areas are used since the mesh leaves spikes in the curve itself.

| Area under ε₂ from zero (eV) | Reached at rest by (eV) | At 300 K, pattern 1 (eV) | At 300 K, pattern 2 (eV) | Shift (meV) |
| --- | --- | --- | --- | --- |
| 0.01 | 2.403 | 2.058 | 2.143 | −303 ± 42 |
| 0.03 | 2.565 | 2.226 | 2.277 | −313 ± 26 |
| 0.1 | 2.751 | 2.486 | 2.520 | −248 ± 17 |
| 0.3 | 3.079 | 2.875 | 2.875 | −204 ± 1 |
| 1 | 4.134 | 3.756 | 3.778 | −367 ± 11 |
| 3 | 4.978 | 4.836 | 4.844 | −138 ± 4 |

The area in each window, in eV, shows how the motion changes the absorption there.

| Window (eV) | At rest | At 300 K |
| --- | --- | --- |
| 1.5 to 2.0 | 0.0000 | 0.0037 ± 0.0023 |
| 2.0 to 2.5 | 0.0230 | 0.0952 ± 0.0041 |
| 2.5 to 3.0 | 0.2193 | 0.2860 ± 0.0082 |
| 3.0 to 3.5 | 0.3432 | 0.3741 ± 0.0015 |
| 3.5 to 4.0 | 0.2828 | 0.5048 ± 0.0255 |
| 4.0 to 4.5 | 0.6276 | 0.8743 ± 0.0232 |
| 4.5 to 5.0 | 1.5733 | 1.2914 ± 0.0489 |
| 5.0 to 5.5 | 1.3751 | 1.2674 ± 0.0145 |
| 5.5 to 6.0 | 1.1723 | 1.0300 ± 0.0034 |

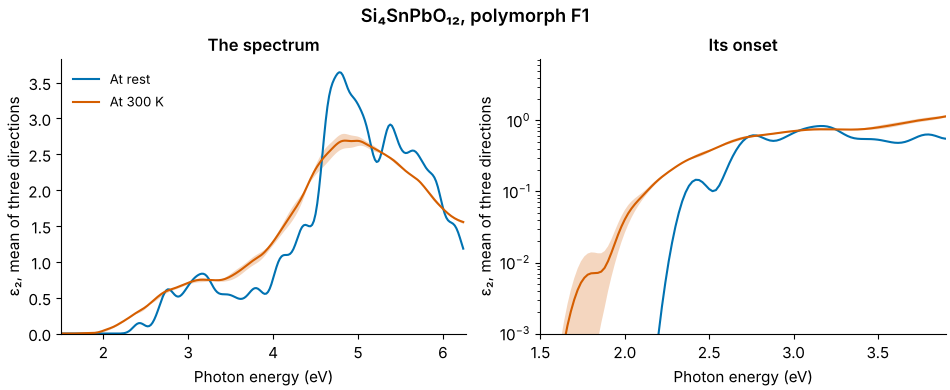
The imaginary part of the permittivity in a supercell of 144 atoms, at rest and displaced as at 300 K, on a linear and a logarithmic scale. The shading spans the two pairs of arrangements. Both curves have the same Gaussian smearing of 0.1 eV.

### Limits

The mesh's least gap at rest is 2.28 eV, against 2.27 eV at the wave vectors where the gap's shift is followed. A mesh this coarse can leave false peaks in either curve, and no finer one was tried.

The smallest areas can follow the smearing's tail and each arrangement's outermost levels, whose least gaps on the mesh are 1.91, 1.76, 2.00 and 1.95 eV. Those depend on the supercell's size, so these shifts aren't the gap's.

Electrons and holes don't interact, the gap is that of r²SCAN+rVV10, and spin–orbit coupling, thermal expansion and polar waves longer than the supercell are left out.

The bars are half the difference between two pairs of arrangements, and at least one in the last digit. They cover sampling alone, and two pairs can agree by chance.

The displacements are those of PET-MAD's harmonic phonons, and DFT's restoring work on them is 1.02 times the harmonic one.

### Wall time and hardware

VASP, r²SCAN+rVV10, self-consistent density and optical spectrum of a supercell of 144 atoms: a median of 97 min of wall time each (53 to 184 over 5 runs, to the nearest minute), on 60 virtual x86-64 CPUs of shared hosts, with one rank on each or on every other one
